# Adsorption of small molecules: Ta3Al5Te12N2, polymorph S1

The nominal charges in Ta3Al5Te12N2 are Ta +5, Al +3, Te -2 and N -3.

## Set-up

The slabs are cut from polymorph S1, in its state S2, as DFT relaxed it. Its indices are those of the surface energies.

The adsorption energy is E = E_both − E_slab − E_molecule, which is negative where the molecule binds. It bears on how the crystal takes to air, and on its use as a sensor or a catalyst.

The face is (0 1 −1), on its best cut. It is the upper side of the (0 1 −1) slab, whose other side differs and isn't searched. It is in a slab of 44 atoms whose surface cell is 7.88 by 17.95 Å at 84.1°, with one molecule in it. The sites are searched in PET-MAD, an open machine-learned potential trained on r²SCAN, with the D3 dispersion correction added. In each try the molecule is turned at random, lowered at a random place until it touches, and relaxed together with 18 of the slab's atoms. Those over 4 Å under the top are held. Water is also started split, as OH and H. A molecule counts as split if its own bonds have changed. After each try the molecule is taken away and the face relaxed again. If that lies over 0.05 eV under the clean face, the molecule has also set off a change of the face, and E_slab is the changed face's energy. A try doesn't count if it gains over 6 eV, if it only swaps an H with the slab, or if the molecule or a piece of it ends over 4.5 Å from the slab.

## The search

PET-MAD returned −249.5804 eV for the clean slab, and the following for the molecules alone.

| Molecule | Energy (eV) | Bonds (Å) |
| --- | --- | --- |
| H₂O | −15.3019 | O–H 0.96, O–H 0.96 |
| CO₂ | −24.7570 | C–O 1.16, C–O 1.16 |
| CO | −16.0395 | O–C 1.13 |
| NH₃ | −20.7768 | N–H 1.01, N–H 1.01, N–H 1.01 |

### H₂O

The contacts are the shortest distance from each of the molecule's elements to the slab, and name the molecule's atom first. The height is its mean above the face's outermost atom.

| Started | Ended | Energy (eV) | E_slab (eV) | Adsorption energy (eV) | Its bonds (Å) | Closest contacts (Å) | Height (Å) | Face's largest move (Å) | Counts |
| --- | --- | --- | --- | --- | --- | --- | --- | --- | --- |
| whole | whole | −265.1590 | −249.5804 | −0.277 | O–H 0.96, O–H 0.96 | H–Te 2.84, O–Te 3.50 | 0.82 | 0.15 | yes |
| whole | whole | −265.1398 | −249.5804 | −0.258 | O–H 0.96, O–H 0.96 | H–Te 2.90, O–Te 3.32 | −0.44 | 0.04 | yes |
| whole | whole | −265.1285 | −249.5804 | −0.246 | O–H 0.96, O–H 0.96 | H–Te 2.92, O–Te 3.44 | −0.03 | 0.03 | yes |
| whole | whole | −265.0874 | −249.5804 | −0.205 | O–H 0.96, O–H 0.96 | H–Te 2.72, O–Te 3.63 | 0.25 | 0.06 | yes |
| whole | whole | −265.0795 | −249.5804 | −0.197 | O–H 0.96, O–H 0.96 | H–Te 3.17, O–Te 3.53 | 0.61 | 0.09 | yes |
| whole | whole | −265.0783 | −249.5804 | −0.196 | O–H 0.96, O–H 0.96 | H–Te 2.82, O–Te 3.68 | 0.24 | 0.04 | yes |
| whole | whole | −265.0713 | −249.5804 | −0.189 | O–H 0.96, O–H 0.96 | H–Te 2.99, O–Te 3.63 | 0.14 | 0.04 | yes |
| whole | whole | −265.0547 | −249.5804 | −0.172 | O–H 0.96, O–H 0.96 | H–Te 2.93, O–Te 3.88 | 2.53 | 0.06 | yes |
| whole | whole | −265.0509 | −249.5804 | −0.169 | O–H 0.96, O–H 0.96 | H–Te 2.82, O–Te 3.70 | 2.82 | 0.13 | yes |
| whole | whole | −265.0475 | −249.5804 | −0.165 | O–H 0.96, O–H 0.96 | H–Te 2.91, O–Te 3.79 | 0.13 | 0.03 | yes |
| whole | whole | −265.0439 | −249.5804 | −0.162 | O–H 0.96, O–H 0.96 | H–Te 2.84, O–Te 3.76 | 3.29 | 0.10 | yes |
| whole | whole | −265.0145 | −249.5804 | −0.132 | O–H 0.96, O–H 0.96 | H–Te 3.29, O–Te 3.77 | 2.64 | 0.03 | yes |
| whole | whole | −265.0133 | −249.5804 | −0.131 | O–H 0.96, O–H 0.96 | H–Te 3.12, O–Te 3.75 | 2.96 | 0.07 | yes |
| whole | whole | −265.0015 | −249.5804 | −0.119 | O–H 0.96, O–H 0.96 | H–Te 2.83, O–Te 3.78 | 1.37 | 0.04 | yes |
| split | split | −264.7452 | −249.5804 | 0.137 | O–H 0.96 | H–Te 1.66, O–Al 1.74 | −0.18 | 1.10 | yes |
| split | split | −264.6995 | −249.5804 | 0.183 | O–H 0.96 | H–Te 1.66, O–Al 1.73 | −0.19 | 1.18 | yes |
| split | split | −264.4869 | −249.5804 | 0.395 | O–H 0.96 | H–Te 1.66, O–Al 1.72 | 0.42 | 1.47 | yes |
| split | split | −263.0808 | −249.5804 | 1.801 | O–H 0.96 | H–Te 1.68, O–Al 1.72 | −0.99 | 1.66 | yes |
| split | split | −263.0808 | −249.5804 | 1.802 | O–H 0.96 | H–Te 1.68, O–Al 1.73 | −1.00 | 1.66 | yes |
| split | split | −262.8546 | −249.5804 | 2.028 | O–H 0.97 | H–Te 1.68, O–Te 1.98 | −0.65 | 1.26 | yes |
| split | split | −262.7517 | −249.5804 | 2.131 | O–H 0.96 | H–Ta 1.82, O–Te 2.02 | −0.19 | 0.31 | yes |
| split | split | −262.7005 | −249.5804 | 2.182 | O–H 0.97 | H–Te 1.66, O–Te 2.04 | −1.07 | 0.37 | yes |
| split | split | −262.6895 | −249.5804 | 2.193 | O–H 0.96 | H–Te 1.66, O–Te 2.06 | 1.03 | 0.33 | yes |
| split | split | −262.5648 | −249.5804 | 2.318 | O–H 0.96 | H–Te 1.66, O–Te 2.03 | 0.20 | 0.33 | yes |
| split | split | −262.3071 | −249.5804 | 2.575 | O–H 0.97 | H–Al 1.75, O–Te 2.00 | −1.41 | 0.52 | yes |
| split | split | −262.2282 | −249.5804 | 2.654 | O–H 0.97 | H–Te 1.67, O–Te 2.05 | −1.31 | 0.25 | yes |
| split | split | −262.2118 | −249.5804 | 2.670 | O–H 0.97 | H–Te 1.67, O–Te 2.07 | −1.31 | 0.24 | yes |
| split | split | −262.2115 | −249.5804 | 2.671 | O–H 0.97 | H–Te 1.68, O–Te 2.02 | −1.69 | 0.37 | yes |

### CO₂

| Started | Ended | Energy (eV) | E_slab (eV) | Adsorption energy (eV) | Its bonds (Å) | Closest contacts (Å) | Height (Å) | Face's largest move (Å) | Counts |
| --- | --- | --- | --- | --- | --- | --- | --- | --- | --- |
| whole | whole | −274.7142 | −249.5804 | −0.377 | C–O 1.16, C–O 1.16 | O–Te 3.48, C–Te 3.56 | 0.35 | 0.04 | yes |
| whole | whole | −274.7132 | −249.5804 | −0.376 | C–O 1.16, C–O 1.16 | O–Te 3.46, C–Te 3.70 | 0.21 | 0.06 | yes |
| whole | whole | −274.6938 | −249.5804 | −0.356 | C–O 1.16, C–O 1.16 | C–Te 3.58, O–Te 3.74 | 0.35 | 0.03 | yes |
| whole | whole | −274.6858 | −249.5804 | −0.348 | C–O 1.16, C–O 1.16 | C–Te 3.59, O–Te 3.69 | 0.48 | 0.04 | yes |
| whole | whole | −274.6777 | −249.5804 | −0.340 | C–O 1.16, C–O 1.16 | C–Te 3.68, O–Te 3.71 | 0.49 | 0.03 | yes |
| whole | whole | −274.6663 | −249.5804 | −0.329 | C–O 1.16, C–O 1.16 | C–Te 3.75, O–Te 3.83 | 0.54 | 0.06 | yes |
| whole | whole | −274.6286 | −249.5804 | −0.291 | C–O 1.16, C–O 1.16 | O–Te 3.75, C–Te 3.99 | 1.53 | 0.02 | yes |
| whole | whole | −274.6241 | −249.5804 | −0.287 | C–O 1.16, C–O 1.16 | C–Te 3.78, O–Te 3.82 | 2.05 | 0.03 | yes |
| whole | whole | −274.6005 | −249.5804 | −0.263 | C–O 1.16, C–O 1.16 | C–Te 3.67, O–Te 3.75 | 1.54 | 0.05 | yes |
| whole | whole | −274.5902 | −249.5804 | −0.253 | C–O 1.16, C–O 1.16 | O–Te 3.82, C–Te 4.14 | 3.88 | 0.06 | yes |
| whole | whole | −274.5869 | −249.5804 | −0.250 | C–O 1.16, C–O 1.16 | C–Te 3.74, O–Te 3.82 | 3.15 | 0.12 | yes |
| whole | whole | −274.5792 | −249.5804 | −0.242 | C–O 1.16, C–O 1.16 | C–Te 4.01, O–Te 4.03 | 3.25 | 0.07 | yes |
| whole | whole | −274.5739 | −249.5804 | −0.237 | C–O 1.16, C–O 1.16 | O–Te 3.87, C–Te 3.90 | 3.52 | 0.05 | yes |
| whole | whole | −274.5726 | −249.5804 | −0.235 | C–O 1.16, C–O 1.16 | C–Te 4.02, O–Te 4.09 | 3.99 | 0.07 | yes |

### CO

| Started | Ended | Energy (eV) | E_slab (eV) | Adsorption energy (eV) | Its bonds (Å) | Closest contacts (Å) | Height (Å) | Face's largest move (Å) | Counts |
| --- | --- | --- | --- | --- | --- | --- | --- | --- | --- |
| whole | whole | −265.7876 | −249.5804 | −0.168 | O–C 1.13 | C–Te 3.55, O–Te 3.88 | 0.44 | 0.04 | yes |
| whole | whole | −265.7596 | −249.5804 | −0.140 | O–C 1.13 | C–Te 3.80, O–Te 3.88 | 0.31 | 0.06 | yes |
| whole | whole | −265.7484 | −249.5804 | −0.129 | O–C 1.13 | C–Te 3.79, O–Te 4.06 | 0.56 | 0.03 | yes |
| whole | whole | −265.7417 | −249.5804 | −0.122 | O–C 1.13 | C–Te 3.82, O–Te 3.85 | 0.72 | 0.03 | yes |
| whole | whole | −265.7356 | −249.5804 | −0.116 | O–C 1.13 | C–Te 3.69, O–Te 3.95 | 0.63 | 0.03 | yes |
| whole | whole | −265.7340 | −249.5804 | −0.114 | O–C 1.13 | C–Te 3.69, O–Te 3.88 | 0.61 | 0.03 | yes |
| whole | whole | −265.7279 | −249.5804 | −0.108 | O–C 1.13 | C–Te 3.78, O–Te 3.94 | 1.54 | 0.04 | yes |
| whole | whole | −265.7168 | −249.5804 | −0.097 | O–C 1.13 | C–Te 3.70, O–Te 3.91 | 2.58 | 0.03 | yes |
| whole | whole | −265.7091 | −249.5804 | −0.089 | O–C 1.13 | C–Te 3.80, O–Te 4.12 | 3.41 | 0.05 | yes |
| whole | whole | −265.7056 | −249.5804 | −0.086 | O–C 1.13 | C–Te 3.81, O–Te 3.96 | 1.39 | 0.05 | yes |
| whole | whole | −265.7038 | −249.5804 | −0.084 | O–C 1.13 | C–Te 3.73, O–Te 3.97 | 3.51 | 0.04 | yes |
| whole | whole | −265.7038 | −249.5804 | −0.084 | O–C 1.13 | C–Te 3.94, O–Te 4.07 | 3.45 | 0.06 | yes |
| whole | whole | −265.7027 | −249.5804 | −0.083 | O–C 1.13 | C–Te 3.74, O–Te 4.02 | 3.77 | 0.03 | yes |
| whole | whole | −265.6975 | −249.5804 | −0.078 | O–C 1.13 | C–Te 3.85, O–Te 4.10 | 1.82 | 0.04 | yes |

### NH₃

| Started | Ended | Energy (eV) | E_slab (eV) | Adsorption energy (eV) | Its bonds (Å) | Closest contacts (Å) | Height (Å) | Face's largest move (Å) | Counts |
| --- | --- | --- | --- | --- | --- | --- | --- | --- | --- |
| whole | whole | −270.9649 | −249.5804 | −0.608 | N–H 1.01, N–H 1.01, N–H 1.02 | N–Te 2.67, H–Te 2.74 | −0.10 | 0.22 | yes |
| whole | whole | −270.7818 | −249.5804 | −0.425 | N–H 1.02, N–H 1.02, N–H 1.02 | N–Al 2.05, H–Te 2.47 | −0.87 | 1.24 | yes |
| whole | whole | −270.7752 | −249.5804 | −0.418 | N–H 1.01, N–H 1.01, N–H 1.01 | N–Te 3.03, H–Te 3.46 | 0.17 | 0.11 | yes |
| whole | whole | −270.6126 | −249.5804 | −0.255 | N–H 1.01, N–H 1.01, N–H 1.01 | H–Te 3.33, N–Te 3.51 | 0.75 | 0.04 | yes |
| whole | whole | −270.5970 | −249.5804 | −0.240 | N–H 1.01, N–H 1.01, N–H 1.01 | H–Te 3.27, N–Te 3.60 | 0.44 | 0.09 | yes |
| whole | whole | −270.5797 | −249.5804 | −0.223 | N–H 1.01, N–H 1.01, N–H 1.01 | H–Te 2.98, N–Te 3.55 | 0.41 | 0.05 | yes |
| whole | whole | −270.5715 | −249.5804 | −0.214 | N–H 1.01, N–H 1.01, N–H 1.01 | H–Te 3.14, N–Te 3.75 | 0.34 | 0.06 | yes |
| whole | whole | −270.5498 | −249.5804 | −0.193 | N–H 1.01, N–H 1.01, N–H 1.01 | H–Te 3.00, N–Te 3.69 | 0.66 | 0.04 | yes |
| whole | whole | −270.5483 | −249.5804 | −0.191 | N–H 1.01, N–H 1.01, N–H 1.01 | H–Te 2.91, N–Te 3.75 | 0.60 | 0.06 | yes |
| whole | whole | −270.5239 | −249.5804 | −0.167 | N–H 1.01, N–H 1.01, N–H 1.01 | H–Te 3.35, N–Te 3.81 | 3.64 | 0.03 | yes |
| whole | whole | −270.5177 | −249.5804 | −0.161 | N–H 1.01, N–H 1.01, N–H 1.01 | H–Te 3.35, N–Te 3.90 | 3.40 | 0.06 | yes |
| whole | whole | −270.5147 | −249.5804 | −0.158 | N–H 1.01, N–H 1.01, N–H 1.01 | H–Te 3.59, N–Te 4.12 | 3.33 | 0.03 | yes |
| whole | whole | −270.5089 | −249.5804 | −0.152 | N–H 1.01, N–H 1.01, N–H 1.01 | H–Te 3.45, N–Te 4.00 | 2.87 | 0.05 | yes |
| whole | whole | −270.5054 | −249.5804 | −0.148 | N–H 1.01, N–H 1.01, N–H 1.01 | H–Te 3.26, N–Te 3.91 | 3.00 | 0.03 | yes |

For the most strongly bound try, NH₃, E = −270.9649 − (−249.5804) − (−20.7768) = −0.608 eV. The whole search took 3 minutes on a machine with 60 CPU cores.

## The check in DFT

These lowest tries are run as they are in r²SCAN+rVV10, with a dipole correction, a 600 eV cutoff and a 3×1×1 mesh. Forces remain, since DFT relaxes nothing here and the held atoms never moved. For the clean slab VASP printed:

```
       N       E                     dE             d eps       ncg     rms          rms(c)
DAV:   1    -0.103392306530E+04   -0.10339E+04   -0.10822E+01   816   0.122E+01    0.779E+01
DAV:   2    -0.103355534453E+04    0.36772E+00   -0.24936E+00   880   0.514E+00    0.494E+01
DAV:   3    -0.103376772552E+04   -0.21238E+00   -0.11332E+00  1072   0.632E+00    0.416E+00
DAV:   4    -0.103351937094E+04    0.24835E+00   -0.81161E-01   872   0.338E+00    0.219E+00
DAV:   5    -0.103349782488E+04    0.21546E-01   -0.27477E-01   992   0.214E+00    0.199E+00
DAV:   6    -0.103350317105E+04   -0.53462E-02   -0.14198E-01   928   0.890E-01    0.116E+00
DAV:   7    -0.103350277806E+04    0.39299E-03   -0.14076E-02   888   0.447E-01    0.621E-01
DAV:   8    -0.103350470632E+04   -0.19283E-02   -0.13178E-02  1048   0.381E-01    0.323E-01
DAV:   9    -0.103350363259E+04    0.10737E-02   -0.36944E-03   912   0.279E-01    0.212E-01
DAV:  10    -0.103350389459E+04   -0.26200E-03   -0.57854E-03  1000   0.198E-01    0.182E-01
DAV:  11    -0.103350393503E+04   -0.40435E-04   -0.46773E-04   832   0.620E-02    0.155E-01
DAV:  12    -0.103350405308E+04   -0.11805E-03   -0.55757E-05   552   0.348E-02    0.112E-01
DAV:  13    -0.103350450327E+04   -0.45020E-03   -0.50609E-04   968   0.678E-02    0.293E-02
DAV:  14    -0.103350463812E+04   -0.13485E-03   -0.18661E-04   720   0.312E-02    0.295E-02
DAV:  15    -0.103350471805E+04   -0.79930E-04   -0.12044E-05   464   0.161E-02    0.288E-02
DAV:  16    -0.103350483776E+04   -0.11970E-03   -0.11388E-05   544   0.162E-02    0.243E-02
DAV:  17    -0.103350495849E+04   -0.12073E-03   -0.18234E-05   536   0.216E-02    0.115E-02
DAV:  18    -0.103350502442E+04   -0.65930E-04   -0.54028E-05   560   0.179E-02    0.497E-03
DAV:  19    -0.103350502521E+04   -0.79207E-06   -0.10142E-05   424   0.178E-02
   1 F= -.10335050E+04 E0= -.10335008E+04  d E =-.839937E-02

  FREE ENERGIE OF THE ION-ELECTRON SYSTEM (eV)
  ---------------------------------------------------
  free  energy   TOTEN  =     -1033.50502521 eV

  energy  without entropy=    -1033.49662584  energy(sigma->0) =    -1033.50082552

 dipolmoment           0.000000      0.000000      0.396793 electrons x Angstroem
```

With NH₃:

```
       N       E                     dE             d eps       ncg     rms          rms(c)
DAV:   1    -0.105560838221E+04   -0.10556E+04   -0.12688E+01   960   0.149E+01    0.704E+01
DAV:   2    -0.105460956099E+04    0.99882E+00   -0.13272E+01   920   0.869E+00    0.477E+01
DAV:   3    -0.105742076128E+04   -0.28112E+01   -0.18866E+01   992   0.105E+01    0.110E+01
DAV:   4    -0.105417040294E+04    0.32504E+01   -0.63847E+00   896   0.753E+00    0.388E+00
DAV:   5    -0.105416262246E+04    0.77805E-02   -0.22566E+00   960   0.435E+00    0.344E+00
DAV:   6    -0.105418916591E+04   -0.26543E-01   -0.64036E-01   920   0.182E+00    0.255E+00
DAV:   7    -0.105418871713E+04    0.44878E-03   -0.74150E-02  1040   0.720E-01    0.167E+00
DAV:   8    -0.105419042755E+04   -0.17104E-02   -0.36000E-02  1040   0.488E-01    0.737E-01
DAV:   9    -0.105419279941E+04   -0.23719E-02   -0.31485E-02   904   0.390E-01    0.445E-01
DAV:  10    -0.105418973459E+04    0.30648E-02   -0.12927E-02   944   0.382E-01    0.410E-01
DAV:  11    -0.105419040334E+04   -0.66875E-03   -0.89846E-03  1040   0.210E-01    0.318E-01
DAV:  12    -0.105419036400E+04    0.39342E-04   -0.47014E-04   872   0.622E-02
   1 F= -.10541904E+04 E0= -.10541855E+04  d E =-.963470E-02

  FREE ENERGIE OF THE ION-ELECTRON SYSTEM (eV)
  ---------------------------------------------------
  free  energy   TOTEN  =     -1054.19036400 eV

  energy  without entropy=    -1054.18072930  energy(sigma->0) =    -1054.18554665

 dipolmoment           0.000000      0.000000      0.119871 electrons x Angstroem

 POSITION                                       TOTAL-FORCE (eV/Angst)
 -----------------------------------------------------------------------------------
      1.59171     12.09815     16.00337        -0.038867     -0.017323      0.005332
      2.75469     12.27202     17.16262         0.005517     -0.036337      0.101043
      2.28304     13.56897     16.26836        -0.053176      0.015654     -0.022708
      0.27949      0.55107     11.25939        -0.277114      0.188534     -0.300283
      3.73250      0.50271     11.45863         0.505447      0.053897     -0.436414
      7.80178     10.35409     11.58225         0.024200      0.037618      0.090039
      4.05045     10.30371     11.61293         0.035316      0.200294      0.196059
      2.45860     12.56654     16.24193         0.189834     -0.012938     -0.094345
      7.67840      9.19813     10.23581         0.019493      0.063934      0.101924
      4.01405      8.97079     10.41115         0.051379      0.052888      0.057941
      4.00215     11.79172     10.59726        -0.027743      0.005543     -0.053383
      7.77915     12.16010     11.49321        -0.055693     -0.018404     -0.030817
      2.00678      6.77214     12.81354         0.024848      0.077959     -0.050857
      5.97321      6.52745     12.85250        -0.009324      0.063620     -0.042799
      7.87049     10.02662     13.35381        -0.027993      0.006395     -0.199076
      4.17410     10.21816     13.40715        -0.081220     -0.018075     -0.230138
      7.84854     17.22126     15.00021         0.009539     -0.031036     -0.056118
      3.88789     17.25021     15.02580        -0.013234     -0.082116      0.125410
      1.64710      2.00086      7.82580         0.262744      0.091624      0.077657
      7.09669     10.26196      7.91710        -0.023061     -0.044082     -0.024107
      4.32273     10.37507      8.16180         0.022879     -0.010602      0.094791
      5.81000      1.25070      8.51499        -0.083771      0.055753     -0.177512
      3.85516     16.32549      8.69556         0.135765     -0.010624     -0.228456
      7.77630     16.30140      9.10423         0.031811      0.222285      0.090990
      1.87352      7.47075     10.20820         0.029604     -0.053296      0.051853
      5.89492     13.50317     10.28558        -0.008292      0.175124     -0.087360
      5.92386      7.17156     10.31191        -0.048851     -0.011863     -0.082696
      1.92136     13.36251     10.33502        -0.018856      0.068032      0.023347
      2.16070      3.73616     10.35156        -0.344513      0.351296     -0.509271
      6.02454      3.42486     10.69814        -0.200439      0.002169     -0.441300
      7.82613     16.00671     12.61709        -0.017111     -0.146322     -0.136700
      3.81810     15.60305     12.96032         0.084900     -0.008561     -0.049140
      3.91169      5.13001     13.55934        -0.000519     -0.039540     -0.023790
      8.02291      5.10728     13.55904        -0.007664     -0.071124     -0.055378
      6.03049      1.76218     13.77554         0.004984      0.256145     -0.130457
      7.49751     12.52943     14.15561         0.062151     -0.044414      0.023979
      2.01652      1.92135     14.23083         0.038163      0.035021     -0.005879
      2.09162      8.87783     14.44782        -0.006023     -0.063332      0.098812
      5.98680      8.57586     14.47777         0.012869     -0.039418      0.098883
      4.73256     12.35274     14.86761        -0.139286      0.092179      0.075925
      1.91684     16.63447     16.51765         0.004626      0.076689     -0.053344
      5.87646     16.66343     16.49052        -0.022733      0.086409     -0.022515
      2.06554      0.89037     10.19828        -0.149402      0.169625      0.243330
      2.25921     16.46331     10.87543         0.008926     -0.545031      0.229612
      5.43872     16.44885     10.91579        -0.047653     -0.603363      0.182541
      5.93018      0.58155     11.08184         0.379642     -0.084585      0.472988
      0.41466      2.40904     11.98854         0.348723     -0.285057      0.803190
      3.71903      2.39201     12.08056        -0.590823     -0.171241      0.299198
 -----------------------------------------------------------------------------------
    total drift:                                0.022320      0.003538      0.023201
```

For NH₃ alone:

```
  FREE ENERGIE OF THE ION-ELECTRON SYSTEM (eV)
  ---------------------------------------------------
  free  energy   TOTEN  =       -20.19720939 eV

  energy  without entropy=      -20.19720939  energy(sigma->0) =      -20.19720939
```

So E = −1054.1855 − (−1033.5008) − (−20.1972) = −0.488 eV, against PET-MAD's −0.608. The largest force on the molecule's atoms is 0.21 eV/Å.

With CO₂:

```
       N       E                     dE             d eps       ncg     rms          rms(c)
DAV:   1    -0.105929850095E+04   -0.10593E+04   -0.10976E+01   880   0.127E+01    0.771E+01
DAV:   2    -0.105893721125E+04    0.36129E+00   -0.24381E+00   944   0.508E+00    0.493E+01
DAV:   3    -0.105913643402E+04   -0.19922E+00   -0.12285E+00  1224   0.650E+00    0.420E+00
DAV:   4    -0.105890281780E+04    0.23362E+00   -0.81097E-01   960   0.350E+00    0.227E+00
DAV:   5    -0.105888370085E+04    0.19117E-01   -0.28303E-01  1056   0.193E+00    0.198E+00
DAV:   6    -0.105888948051E+04   -0.57797E-02   -0.12195E-01  1024   0.774E-01    0.120E+00
DAV:   7    -0.105888955885E+04   -0.78343E-04   -0.96392E-03  1176   0.399E-01    0.570E-01
DAV:   8    -0.105889129696E+04   -0.17381E-02   -0.76124E-03   944   0.209E-01    0.263E-01
DAV:   9    -0.105889073248E+04    0.56448E-03   -0.21598E-03  1088   0.195E-01    0.227E-01
DAV:  10    -0.105889086096E+04   -0.12848E-03   -0.24176E-03  1008   0.102E-01    0.186E-01
DAV:  11    -0.105889098042E+04   -0.11946E-03   -0.12215E-04   672   0.339E-02    0.121E-01
DAV:  12    -0.105889132609E+04   -0.34567E-03   -0.58396E-05   640   0.345E-02    0.468E-02
DAV:  13    -0.105889160710E+04   -0.28100E-03   -0.80348E-05   664   0.351E-02    0.281E-02
DAV:  14    -0.105889168026E+04   -0.73158E-04   -0.47815E-05   544   0.301E-02    0.270E-02
DAV:  15    -0.105889173878E+04   -0.58523E-04   -0.16099E-05   504   0.229E-02    0.229E-02
DAV:  16    -0.105889182738E+04   -0.88602E-04   -0.92407E-06   576   0.170E-02    0.130E-02
DAV:  17    -0.105889193771E+04   -0.11033E-03   -0.15294E-05   568   0.131E-02    0.423E-03
DAV:  18    -0.105889196195E+04   -0.24234E-04   -0.59061E-06   496   0.146E-02
   1 F= -.10588920E+04 E0= -.10588878E+04  d E =-.830918E-02

  FREE ENERGIE OF THE ION-ELECTRON SYSTEM (eV)
  ---------------------------------------------------
  free  energy   TOTEN  =     -1058.89196195 eV

  energy  without entropy=    -1058.88365277  energy(sigma->0) =    -1058.88780736

 dipolmoment           0.000000      0.000000      0.380591 electrons x Angstroem

 POSITION                                       TOTAL-FORCE (eV/Angst)
 -----------------------------------------------------------------------------------
      7.98413      3.98814     16.89619         0.066521      0.020251      0.001747
      0.27949      0.55107     11.25939        -0.287296      0.184877     -0.336185
      3.73250      0.50271     11.45863         0.497381      0.051029     -0.466043
      7.80178     10.35409     11.58225         0.025022      0.104147      0.257678
      4.05045     10.30371     11.61293         0.037599      0.031953     -0.064649
      1.09666      4.52410     17.14725         0.081077      0.038892      0.050432
      6.98441      3.45292     16.64574        -0.125492     -0.074400      0.019092
      7.67840      9.19813     10.23581         0.008388      0.018782      0.031983
      4.01405      8.97079     10.41115         0.039710      0.048045      0.000950
      4.00215     11.79172     10.59726        -0.006593      0.006883      0.006780
      7.77915     12.16010     11.49321        -0.066299      0.036787     -0.009004
      2.03614      6.76648     12.79980         0.029386      0.085950     -0.012352
      5.97256      6.51051     12.84322        -0.013189      0.058250     -0.028928
      7.90107      9.99168     13.34634        -0.015018     -0.023525     -0.184745
      4.22498     10.17146     13.38950        -0.048282      0.009663     -0.215487
      7.85123     17.25413     15.01441         0.015433     -0.010887     -0.100014
      3.88131     17.25878     15.03653        -0.024625     -0.073392      0.128441
      1.64710      2.00086      7.82580         0.270368      0.101785      0.069818
      7.09669     10.26196      7.91710        -0.015612     -0.046986     -0.014074
      4.32273     10.37507      8.16180         0.019824     -0.012210      0.081072
      5.81000      1.25070      8.51499        -0.082259      0.046426     -0.180673
      3.85516     16.32549      8.69556         0.140961     -0.020770     -0.239955
      7.77630     16.30140      9.10423         0.015404      0.223816      0.088064
      1.87352      7.47075     10.20820         0.043126     -0.037161     -0.010259
      5.89492     13.50317     10.28558         0.039105      0.137935      0.001094
      5.92386      7.17156     10.31191        -0.056455      0.006765     -0.114562
      1.92136     13.36251     10.33502        -0.039722      0.029243      0.068919
      2.16070      3.73616     10.35156        -0.326880      0.347321     -0.524883
      6.02454      3.42486     10.69814        -0.213378     -0.001644     -0.498956
      7.82440     16.01556     12.62882         0.012067     -0.142786     -0.131376
      3.80750     15.61900     12.96171         0.109362     -0.000363     -0.012306
      3.92020      5.11745     13.57430        -0.021175     -0.023473     -0.009533
      8.03959      5.10926     13.51727        -0.020481     -0.033669     -0.060418
      6.02527      1.77456     13.75800         0.011339      0.234994     -0.110553
      7.55857     12.49456     14.23963         0.024624     -0.021358      0.100844
      2.01557      1.92231     14.22702         0.051295      0.083016     -0.032666
      2.12871      8.86509     14.44774        -0.039878     -0.025099      0.104580
      6.02648      8.54639     14.48734         0.018855     -0.010647      0.105747
      4.81794     12.38201     14.66871        -0.021393      0.032522      0.033664
      1.91162     16.74161     16.54692         0.011450      0.028050     -0.004429
      5.87664     16.67073     16.48340        -0.029647      0.034114      0.001173
      2.06554      0.89037     10.19828        -0.142395      0.146632      0.230034
      2.25921     16.46331     10.87543        -0.023488     -0.479864      0.212861
      5.43872     16.44885     10.91579        -0.084088     -0.571277      0.242821
      5.93018      0.58155     11.08184         0.404025     -0.063022      0.471776
      0.41466      2.40904     11.98854         0.345317     -0.306257      0.779208
      3.71903      2.39201     12.08056        -0.613993     -0.169338      0.273276
 -----------------------------------------------------------------------------------
    total drift:                               -0.015689     -0.009362      0.144173
```

For CO₂ alone:

```
  FREE ENERGIE OF THE ION-ELECTRON SYSTEM (eV)
  ---------------------------------------------------
  free  energy   TOTEN  =       -25.19075556 eV

  energy  without entropy=      -25.19075556  energy(sigma->0) =      -25.19075556
```

So E = −1058.8878 − (−1033.5008) − (−25.1908) = −0.196 eV, against PET-MAD's −0.377. The largest force on the molecule's atoms is 0.15 eV/Å.

With H₂O:

```
       N       E                     dE             d eps       ncg     rms          rms(c)
DAV:   1    -0.104887879019E+04   -0.10489E+04   -0.11243E+01   768   0.114E+01    0.788E+01
DAV:   2    -0.104877586149E+04    0.10293E+00   -0.85951E-01   992   0.350E+00    0.491E+01
DAV:   3    -0.104889130281E+04   -0.11544E+00   -0.80305E-01  1104   0.287E+00    0.418E+00
DAV:   4    -0.104880165174E+04    0.89651E-01   -0.74628E-01   928   0.200E+00    0.158E+00
DAV:   5    -0.104878856130E+04    0.13090E-01   -0.96196E-02  1000   0.110E+00    0.945E-01
DAV:   6    -0.104879161270E+04   -0.30514E-02   -0.40573E-02  1096   0.507E-01    0.625E-01
DAV:   7    -0.104879132338E+04    0.28932E-03   -0.72526E-03   976   0.280E-01    0.330E-01
DAV:   8    -0.104879225372E+04   -0.93034E-03   -0.72106E-03  1096   0.240E-01    0.219E-01
DAV:   9    -0.104879211318E+04    0.14054E-03   -0.16013E-03   936   0.153E-01    0.961E-02
DAV:  10    -0.104879246086E+04   -0.34768E-03   -0.18554E-03  1064   0.116E-01    0.779E-02
DAV:  11    -0.104879252731E+04   -0.66445E-04   -0.16343E-04   728   0.523E-02    0.557E-02
DAV:  12    -0.104879269078E+04   -0.16347E-03   -0.18936E-04   896   0.384E-02    0.228E-02
DAV:  13    -0.104879281280E+04   -0.12202E-03   -0.33718E-05   608   0.198E-02    0.126E-02
DAV:  14    -0.104879291154E+04   -0.98740E-04   -0.19612E-05   576   0.177E-02    0.712E-03
DAV:  15    -0.104879295284E+04   -0.41302E-04   -0.10238E-05   504   0.134E-02
   1 F= -.10487930E+04 E0= -.10487888E+04  d E =-.838076E-02

  FREE ENERGIE OF THE ION-ELECTRON SYSTEM (eV)
  ---------------------------------------------------
  free  energy   TOTEN  =     -1048.79295284 eV

  energy  without entropy=    -1048.78457208  energy(sigma->0) =    -1048.78876246

 dipolmoment           0.000000      0.000000      0.557191 electrons x Angstroem

 POSITION                                       TOTAL-FORCE (eV/Angst)
 -----------------------------------------------------------------------------------
      7.37704     13.83355     17.46159         0.010662      0.053648      0.026860
      8.80407     14.34039     17.33508        -0.020502      0.003646     -0.015388
      0.27949      0.55107     11.25939        -0.308573      0.217949     -0.308426
      3.73250      0.50271     11.45863         0.521871      0.062562     -0.456524
      7.80178     10.35409     11.58225         0.037602      0.056180      0.184924
      4.05045     10.30371     11.61293         0.035235      0.072571     -0.077237
      8.29180     13.53668     17.48874        -0.013403     -0.054247     -0.000396
      7.67840      9.19813     10.23581         0.016193      0.019439      0.044345
      4.01405      8.97079     10.41115         0.034487      0.042527      0.022988
      4.00215     11.79172     10.59726        -0.007019     -0.011163     -0.001661
      7.77915     12.16010     11.49321        -0.076318      0.009836      0.061901
      2.02591      6.78195     12.81444         0.033340      0.082892     -0.033795
      5.98595      6.52234     12.84695        -0.013924      0.064330     -0.029297
      7.90692     10.00041     13.34834        -0.032486     -0.019787     -0.207318
      4.23007     10.19025     13.39075        -0.043899     -0.028705     -0.205543
      7.85261     17.28069     15.00922         0.006780     -0.064664     -0.030237
      3.87997     17.27629     15.04678        -0.014191     -0.066962      0.156361
      1.64710      2.00086      7.82580         0.271707      0.098526      0.073597
      7.09669     10.26196      7.91710        -0.019646     -0.041010     -0.020125
      4.32273     10.37507      8.16180         0.021197     -0.010977      0.081128
      5.81000      1.25070      8.51499        -0.080508      0.045705     -0.170085
      3.85516     16.32549      8.69556         0.133062     -0.022841     -0.230589
      7.77630     16.30140      9.10423         0.003296      0.213456      0.109336
      1.87352      7.47075     10.20820         0.033280     -0.041717      0.037717
      5.89492     13.50317     10.28558         0.018887      0.191157     -0.007289
      5.92386      7.17156     10.31191        -0.040838      0.003811     -0.110367
      1.92136     13.36251     10.33502        -0.021591      0.075321      0.061017
      2.16070      3.73616     10.35156        -0.341552      0.359810     -0.501575
      6.02454      3.42486     10.69814        -0.188262      0.005353     -0.490188
      7.82933     16.01982     12.63938        -0.004090     -0.133556     -0.170107
      3.80342     15.63917     12.97356         0.090997     -0.042013     -0.026002
      3.92411      5.13233     13.55943         0.002263     -0.043955     -0.027377
      8.03884      5.11540     13.55374        -0.021049     -0.048026     -0.086649
      6.02387      1.79461     13.77012        -0.008251      0.240420     -0.137775
      7.58319     12.50098     14.22518         0.056383      0.000679      0.102747
      2.02260      1.94157     14.22694         0.033725      0.016586     -0.002184
      2.13329      8.88770     14.45890         0.006031     -0.031478      0.073384
      6.02808      8.56020     14.48644         0.003269      0.030887      0.123596
      4.84399     12.41198     14.64676        -0.049198      0.001231      0.041401
      1.90369     16.90333     16.60676         0.054077      0.039066     -0.061471
      5.88316     16.66552     16.48567        -0.048767      0.055957     -0.038070
      2.06554      0.89037     10.19828        -0.151749      0.148205      0.224868
      2.25921     16.46331     10.87543        -0.005737     -0.516192      0.208997
      5.43872     16.44885     10.91579        -0.057354     -0.607654      0.281139
      5.93018      0.58155     11.08184         0.389594     -0.057410      0.502906
      0.41466      2.40904     11.98854         0.382744     -0.258372      0.793076
      3.71903      2.39201     12.08056        -0.627773     -0.111019      0.233383
 -----------------------------------------------------------------------------------
    total drift:                               -0.016378      0.039743      0.104772
```

For H₂O alone:

```
  FREE ENERGIE OF THE ION-ELECTRON SYSTEM (eV)
  ---------------------------------------------------
  free  energy   TOTEN  =       -15.06444121 eV

  energy  without entropy=      -15.06444121  energy(sigma->0) =      -15.06444121
```

So E = −1048.7888 − (−1033.5008) − (−15.0644) = −0.223 eV, against PET-MAD's −0.277. The largest force on the molecule's atoms is 0.06 eV/Å.

With H₂O, split:

```
       N       E                     dE             d eps       ncg     rms          rms(c)
DAV:   1    -0.105287439278E+04   -0.10529E+04   -0.18963E+01   968   0.179E+01    0.662E+01
DAV:   2    -0.104984258073E+04    0.30318E+01   -0.10415E+02   928   0.162E+01    0.417E+01
DAV:   3    -0.105320683417E+04   -0.33643E+01   -0.55212E+01   944   0.151E+01    0.275E+01
DAV:   4    -0.104857486473E+04    0.46320E+01   -0.45983E+01   920   0.111E+01    0.530E+00
DAV:   5    -0.104861449849E+04   -0.39634E-01   -0.47488E+00   920   0.518E+00    0.617E+00
DAV:   6    -0.104853383415E+04    0.80664E-01   -0.99051E-01  1040   0.260E+00    0.506E+00
DAV:   7    -0.104851344527E+04    0.20389E-01   -0.21988E-01  1040   0.112E+00    0.322E+00
DAV:   8    -0.104850275526E+04    0.10690E-01   -0.41146E-02  1072   0.710E-01    0.126E+00
DAV:   9    -0.104849414430E+04    0.86110E-02   -0.42829E-02   904   0.559E-01    0.527E-01
DAV:  10    -0.104849385652E+04    0.28777E-03   -0.29367E-02  1032   0.394E-01    0.611E-01
DAV:  11    -0.104849399705E+04   -0.14053E-03   -0.44892E-03   944   0.148E-01    0.551E-01
DAV:  12    -0.104849409758E+04   -0.10053E-03   -0.35333E-04   976   0.559E-02    0.552E-01
DAV:  13    -0.104849406735E+04    0.30230E-04   -0.30374E-05   576   0.215E-02
   1 F= -.10484941E+04 E0= -.10484903E+04  d E =-.762759E-02

  FREE ENERGIE OF THE ION-ELECTRON SYSTEM (eV)
  ---------------------------------------------------
  free  energy   TOTEN  =     -1048.49406735 eV

  energy  without entropy=    -1048.48643976  energy(sigma->0) =    -1048.49025355

 dipolmoment           0.000000      0.000000     -0.032111 electrons x Angstroem

 POSITION                                       TOTAL-FORCE (eV/Angst)
 -----------------------------------------------------------------------------------
      8.91224     14.25226     16.25713        -0.006182      0.012036     -0.032869
      2.22570     16.52094     17.53589         0.051554     -0.096624      0.162161
      0.27949      0.55107     11.25939        -0.031351      0.239361     -0.352872
      3.73250      0.50271     11.45863         0.214325     -0.001383     -0.285068
      7.80178     10.35409     11.58225        -0.000759      0.057196      0.206723
      4.05045     10.30371     11.61293        -0.025465     -0.031936     -0.091438
      9.02264     14.83580     15.50493        -0.127669      0.165983      0.021163
      7.67840      9.19813     10.23581         0.038874      0.017295      0.009977
      4.01405      8.97079     10.41115         0.030458      0.041642     -0.000663
      4.00215     11.79172     10.59726         0.033194      0.000020      0.023952
      7.77915     12.16010     11.49321        -0.171619     -0.024195     -0.001491
      1.98883      6.74679     12.80559         0.055983      0.071773     -0.022433
      5.96372      6.50319     12.83772        -0.032165      0.035819     -0.042448
      7.81112      9.96937     13.34373         0.012478      0.026650     -0.225549
      4.13612     10.14127     13.39157        -0.064386      0.007495     -0.216777
      8.06902     16.26955     15.29106         0.138540     -0.204490     -0.017077
      4.07030     17.36942     14.99776        -0.044486     -0.062910      0.130845
      1.64710      2.00086      7.82580         0.258955      0.139910      0.092499
      7.09669     10.26196      7.91710        -0.023717     -0.038785     -0.017513
      4.32273     10.37507      8.16180         0.021779     -0.017941      0.083604
      5.81000      1.25070      8.51499        -0.090048      0.148825     -0.225424
      3.85516     16.32549      8.69556         0.174232      0.033435     -0.261520
      7.77630     16.30140      9.10423        -0.027141      0.146093      0.127193
      1.87352      7.47075     10.20820         0.006643     -0.049701      0.013423
      5.89492     13.50317     10.28558        -0.064919      0.117248      0.052902
      5.92386      7.17156     10.31191        -0.032614      0.008971     -0.135280
      1.92136     13.36251     10.33502        -0.033342      0.047234      0.149217
      2.16070      3.73616     10.35156        -0.273013      0.330357     -0.631724
      6.02454      3.42486     10.69814        -0.182070     -0.087779     -0.560966
      7.83983     16.03441     12.62358        -0.026061     -0.190967     -0.138948
      3.79703     15.65387     13.01788         0.054827      0.046738      0.006487
      3.90923      5.11956     13.55080        -0.066343      0.050510     -0.021817
      8.00484      5.08458     13.55602         0.008370     -0.025660     -0.036673
      6.03280      1.67215     13.71235         0.021723      0.283504     -0.016162
      7.37227     12.43809     14.24211         0.059944      0.034591      0.125949
      2.07418      2.02351     14.24248         0.045655     -0.047115      0.014296
      2.04449      8.85041     14.44888        -0.016791     -0.065213      0.071245
      5.95117      8.52574     14.48874        -0.008940     -0.001040      0.082903
      4.63625     12.33434     14.68958         0.013655      0.012903     -0.008026
      0.08307      0.00506     16.59743         0.027355      0.028549     -0.119351
      5.87244     16.54092     16.61100        -0.076726      0.034901     -0.075273
      2.06554      0.89037     10.19828        -0.139309      0.067379      0.199712
      2.25921     16.46331     10.87543        -0.059816     -0.481736      0.355632
      5.43872     16.44885     10.91579        -0.031666     -0.510558      0.387692
      5.93018      0.58155     11.08184         0.575973      0.064115      0.370512
      0.41466      2.40904     11.98854        -0.149889     -0.336485      0.825414
      3.71903      2.39201     12.08056        -0.038034      0.003984      0.023857
 -----------------------------------------------------------------------------------
    total drift:                                0.015232     -0.091158      0.106972
```

So E = −1048.4903 − (−1033.5008) − (−15.0644) = 0.075 eV, against PET-MAD's 0.137. The largest force on the molecule's atoms is 0.21 eV/Å.

## Result

| Molecule | PET-MAD (eV) | DFT at that geometry, where checked (eV) | Closest contacts (Å) |
| --- | --- | --- | --- |
| NH₃ | −0.61 | −0.49 | N–Te 2.67, H–Te 2.74 |
| CO₂ | −0.38 | −0.20 | O–Te 3.48, C–Te 3.56 |
| H₂O | −0.28 | −0.22 | H–Te 2.84, O–Te 3.50 |
| CO | −0.17 |  | C–Te 3.55, O–Te 3.88 |
| H₂O, split | 0.14 | 0.08 | H–Te 1.66, O–Al 1.74 |

DFT differs from PET-MAD by +0.12, +0.18, +0.05 and −0.06 eV. The largest in size, 0.18 eV, is taken as PET-MAD's error bar for the molecules that were checked.

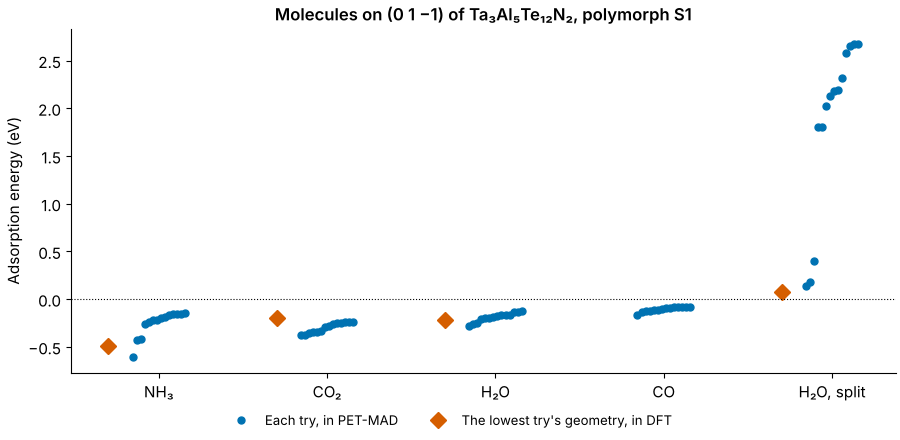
The adsorption energy at the end of each try that counts. Below zero the molecule is bound.

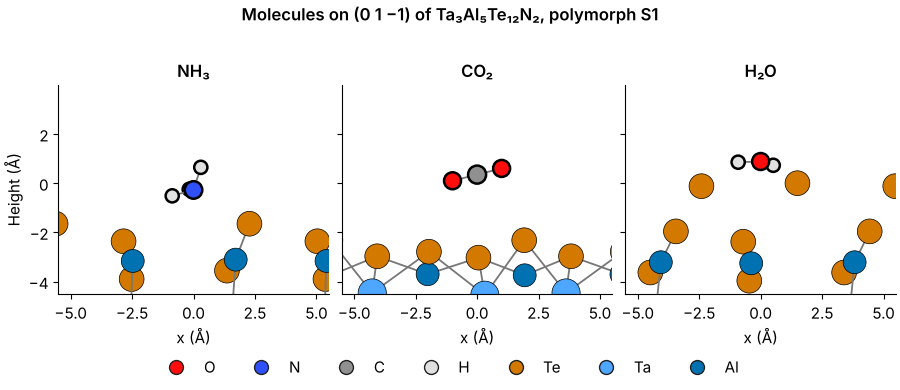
The geometries of the most strongly bound molecules in PET-MAD, seen along y, with a slice of the slab 7.2 Å deep. The molecule's atoms have heavy outlines and are drawn in front, and heights are from the face's outermost atom, which can lie outside the slice.

## Limits

These are static energies at 0 K for one molecule in each cell, with no zero-point energy or entropy. No barrier to splitting was calculated, and a search from random starts can miss the lowest site. Molecules with a spin, such as O₂, were left out, as PET-MAD has none. CO₂ was only started straight, and its lowest try stayed nearly so. Bent and bonded to the face, it might bind far more strongly. Under H₂O, split, an atom of the face moves 1.1 Å. Spin–orbit coupling is left out, though it is strong in Ta.
